# The electronic structure of TaBi6SbF40, state by state (part 1 of 2)

The nominal charges in TaBi6SbF40 are Ta +5, Bi +5, Sb +5 and F -1. A search with a learned interatomic potential found its low states, of which a few were chosen to stand for the rest. The states were relaxed in DFT (VASP 6.6.1, r²SCAN+rVV10, PAW, a cutoff of 600 eV, no spin-orbit coupling and no U), keeping their symmetry. They were picked by the potential's energies, as the lowest states of the close polymorphs and of some unlike ones, with samples of the orderings, so some low states are left out. The relaxations used a coarser k-mesh than the final energies and bands. A structure is given by its space group, its conventional cell in Å and degrees, and one atom of each site, with its Wyckoff position and fractional coordinates. Wave vectors and meshes refer to the primitive cell that was calculated, which isn't always the one printed. An atom's neighbours are those within 1.2 times the distance of its nearest, with each distance scaled by the two atoms' covalent radii, and any within the sum of those radii.

F1-1, one ordering of polymorph F1, has 48 atoms in the cell that was calculated.
Its relaxation, from the learned potential's structure, with the volume in Å³/atom, the pressure in GPa, the largest force in eV/Å and the energy in meV/atom above the last step's:
14.096 +3.58 0.783 +8.52
13.816 +4.11 0.805 +8.21
13.695 +0.46 0.144 +0.46
13.688 -0.39 0.166 +1.64
13.697 -0.10 0.039 +0.08
13.678 -0.20 0.067 +0.25
13.669 -0.03 0.020 0.00
Relaxed:
P1; a 8.563, b 8.567, c 9.846, α 95.6, β 95.7, γ 112.6
Ta 0.544 0.461 0.001
Bi 0.018 0.518 0.374
Bi 0.965 0.040 0.001
Bi 0.486 0.988 0.127
Bi 0.485 0.985 0.628
Bi 0.966 0.040 0.501
Bi 0.539 0.465 0.501
Sb 0.006 0.509 0.879
F 0.967 0.282 0.941
F 0.777 0.468 0.443
F 0.320 0.417 0.571
F 0.915 0.822 0.072
F 0.071 0.183 0.180
F 0.677 0.567 0.683
F 0.236 0.522 0.323
F 0.017 0.718 0.831
F 0.681 0.550 0.172
F 0.458 0.327 0.827
F 0.583 0.665 0.938
F 0.340 0.424 0.061
F 0.482 0.771 0.178
F 0.880 0.374 0.202
F 0.106 0.605 0.061
F 0.627 0.120 0.802
F 0.481 0.767 0.677
F 0.781 0.470 0.943
F 0.023 0.735 0.320
F 0.534 0.230 0.058
F 0.588 0.683 0.430
F 0.183 0.091 0.929
F 0.729 0.038 0.059
F 0.535 0.227 0.560
F 0.384 0.886 0.434
F 0.389 0.888 0.934
F 0.826 0.935 0.820
F 0.440 0.328 0.319
F 0.064 0.177 0.684
F 0.829 0.942 0.318
F 0.185 0.088 0.432
F 0.919 0.820 0.569
F 0.879 0.383 0.711
F 0.268 0.980 0.681
F 0.622 0.125 0.301
F 0.119 0.621 0.566
F 0.969 0.278 0.445
F 0.266 0.982 0.175
F 0.727 0.034 0.559
F 0.213 0.520 0.827
Ta has 6 F at 1.83–2.13 Å; Bi has 6 F at 1.96–2.21 Å; Sb has 6 F at 1.86–2.01 Å.
By those neighbours, no two Ta share an anion; the Bi polyhedra share corners with one another and form isolated groups; no two Sb share an anion. All the bonds between cations and anions together form isolated groups.

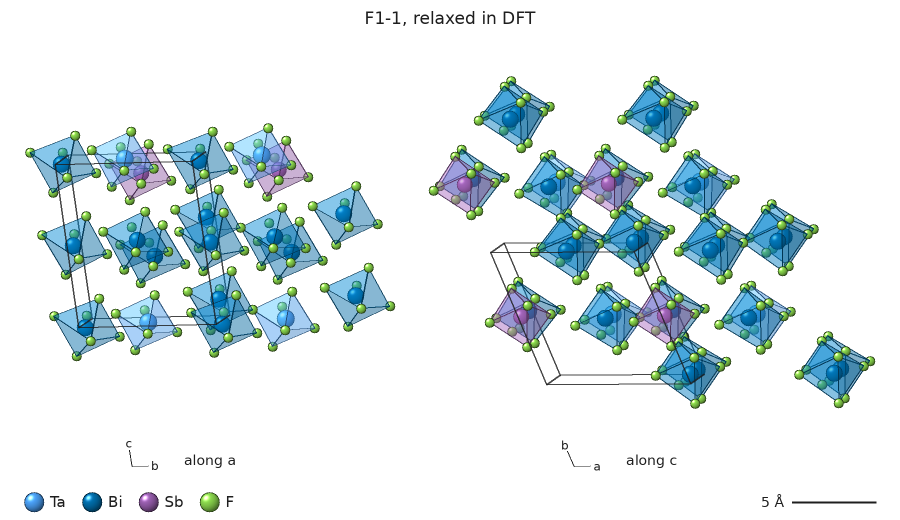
F1-1, relaxed in DFT, seen along a (left) and along c (right), with its conventional cell outlined. Polyhedra are drawn round Ta, Bi and Sb.

Volume 13.67 Å³/atom. Energy 0.0 meV/atom above DFT's lowest, where the learned potential had 0.0 above its own lowest of these.
On the final k-mesh, 3×3×3, the largest force is 0.022 eV/Å.
The gap is 2.57 eV, and the smallest direct one 2.58 eV.
The valence top lies at k = (-0.333, -0.333, 0.333) in the calculated cell's axes, and is 98% F p. Its inverse masses along x, y and z are 0.06, 0.03 and 0.13 per electron mass.
The conduction bottom lies at k = (0.000, 0.000, 0.000) in the calculated cell's axes, and is 55% F p, 34% Bi s and 5% F s. Its inverse masses along x, y and z are 1.01, 0.98 and 0.79 per electron mass.
The relaxation and the bands in r²SCAN+rVV10 took 4612 s on 16 CPU cores (AMD EPYC).
In our DFT code, on that code's own k-mesh, r²SCAN without rVV10 gives a gap of 2.59 eV and the hybrid with 38.6% exact exchange 6.53 eV. That share is 1/ε∞, with ε∞ = 2.59 from r²SCAN's linear response for this state. Adding the shift gives 6.51 eV.
The density of states per eV and atom, smeared by 0.1 eV, against the energy in eV from the valence top. An orbital's share counts only what lies in the atoms' spheres. Energies with no states are left out. Columns: total, F p, Sb p, Ta d, Bi s, Bi p.
-8.0: 0.03 0.01 0.00 0.00 0.01 0.00
-7.8: 0.34 0.11 0.00 0.00 0.16 0.00
-7.6: 0.24 0.08 0.00 0.00 0.11 0.00
-7.4: 0.02 0.01 0.00 0.00 0.01 0.00
-7.2: 0.02 0.00 0.00 0.00 0.01 0.00
-7.0: 0.19 0.06 0.00 0.00 0.08 0.00
-6.8: 0.20 0.08 0.00 0.00 0.04 0.00
-6.6: 0.01 0.01 0.00 0.00 0.00 0.00
-4.8: 0.02 0.02 0.00 0.00 0.00 0.00
-4.6: 0.18 0.12 0.01 0.01 0.00 0.00
-4.4: 0.25 0.16 0.01 0.02 0.00 0.02
-4.2: 0.39 0.26 0.01 0.00 0.01 0.04
-4.0: 0.59 0.39 0.00 0.00 0.01 0.08
-3.8: 0.27 0.18 0.00 0.00 0.00 0.04
-3.6: 0.24 0.16 0.01 0.00 0.00 0.02
-3.4: 0.51 0.34 0.01 0.02 0.00 0.04
-3.2: 0.66 0.45 0.00 0.03 0.00 0.06
-3.0: 0.71 0.48 0.01 0.04 0.00 0.05
-2.8: 0.43 0.29 0.00 0.02 0.00 0.02
-2.6: 0.44 0.31 0.00 0.01 0.00 0.02
-2.4: 0.81 0.58 0.00 0.01 0.00 0.03
-2.2: 0.91 0.67 0.00 0.01 0.00 0.02
-2.0: 0.85 0.63 0.00 0.00 0.00 0.02
-1.8: 0.95 0.73 0.00 0.00 0.00 0.01
-1.6: 1.08 0.84 0.00 0.00 0.00 0.01
-1.4: 1.36 1.07 0.00 0.00 0.00 0.01
-1.2: 1.55 1.24 0.00 0.00 0.00 0.01
-1.0: 1.78 1.44 0.00 0.00 0.00 0.01
-0.8: 2.02 1.65 0.00 0.00 0.00 0.01
-0.6: 1.91 1.58 0.00 0.00 0.00 0.00
-0.4: 2.22 1.86 0.00 0.00 0.00 0.00
-0.2: 2.39 2.03 0.00 0.00 0.00 0.00
0.0: 0.99 0.85 0.00 0.00 0.00 0.00
0.2: 0.04 0.03 0.00 0.00 0.00 0.00
2.6: 0.02 0.01 0.00 0.00 0.01 0.00
2.8: 0.12 0.07 0.00 0.00 0.04 0.00
3.0: 0.12 0.07 0.00 0.00 0.04 0.00
3.2: 0.14 0.08 0.00 0.00 0.05 0.00
3.4: 0.01 0.01 0.00 0.00 0.01 0.00
3.6: 0.18 0.10 0.00 0.00 0.07 0.00
3.8: 0.33 0.19 0.00 0.00 0.13 0.00
4.0: 0.11 0.06 0.00 0.00 0.04 0.00
4.2: 0.05 0.03 0.00 0.00 0.02 0.00
4.4: 0.15 0.09 0.00 0.00 0.06 0.00
4.6: 0.01 0.01 0.00 0.00 0.01 0.00
6.2: 0.11 0.04 0.00 0.02 0.00 0.00
6.4: 0.11 0.04 0.00 0.02 0.00 0.00
6.6: 0.16 0.04 0.00 0.09 0.00 0.00
6.8: 0.07 0.01 0.00 0.04 0.00 0.00
7.0: 0.23 0.04 0.00 0.15 0.00 0.00
7.2: 0.15 0.03 0.00 0.10 0.00 0.00
7.4: 0.01 0.00 0.00 0.00 0.00 0.00
9.2: 0.01 0.00 0.00 0.00 0.00 0.00
9.4: 0.07 0.01 0.00 0.00 0.00 0.03
9.6: 0.27 0.04 0.00 0.01 0.00 0.11
9.8: 0.32 0.05 0.00 0.02 0.00 0.12
10.0: 0.32 0.06 0.00 0.02 0.00 0.12
10.2: 0.24 0.04 0.01 0.02 0.00 0.07
10.4: 0.29 0.05 0.01 0.03 0.00 0.08
10.6: 0.20 0.04 0.01 0.02 0.00 0.06
10.8: 0.29 0.06 0.00 0.01 0.00 0.09
11.0: 0.39 0.07 0.00 0.01 0.00 0.13
11.2: 0.41 0.08 0.00 0.01 0.00 0.14
11.4: 0.48 0.10 0.00 0.01 0.00 0.18
11.6: 0.45 0.10 0.01 0.02 0.00 0.16
11.8: 0.34 0.08 0.01 0.03 0.00 0.11
12.0: 0.23 0.05 0.02 0.02 0.00 0.05
12.2: 0.25 0.05 0.05 0.02 0.00 0.02
12.4: 0.18 0.04 0.04 0.00 0.00 0.02
12.6: 0.11 0.02 0.02 0.00 0.00 0.01
12.8: 0.07 0.01 0.01 0.00 0.00 0.01
13.0: 0.06 0.01 0.01 0.00 0.00 0.01
13.2: 0.02 0.00 0.00 0.00 0.00 0.00
13.4: 0.03 0.00 0.00 0.00 0.00 0.00
13.6: 0.09 0.01 0.00 0.00 0.00 0.01
13.8: 0.09 0.01 0.00 0.00 0.00 0.01
14.0: 0.07 0.01 0.00 0.00 0.00 0.01

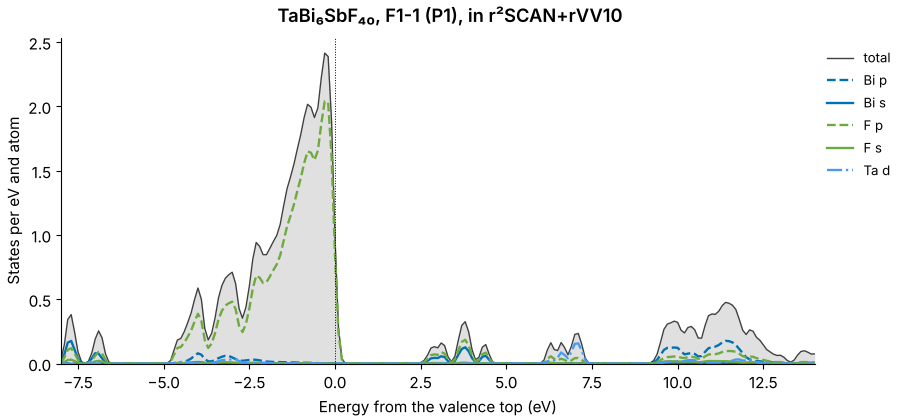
Density of states of F1-1, smeared by 0.1 eV. The gap on the k-mesh is 2.57 eV. The valence top has most weight on F p, and the conduction bottom on F p. No bands along a path were calculated for this cell of 48 atoms.

F1-3, an ordering of polymorph F1, has 48 atoms in the cell that was calculated.
Its relaxation, from the learned potential's structure, with the volume in Å³/atom, the pressure in GPa, the largest force in eV/Å and the energy in meV/atom above the last step's:
14.087 +3.57 0.787 +8.48
13.807 +4.08 0.810 +8.21
13.722 +0.55 0.134 +0.41
13.767 -0.38 0.154 +1.22
13.765 -0.22 0.041 +0.08
13.697 -0.23 0.070 +0.17
13.664 -0.06 0.018 0.00
Relaxed:
Cm; a 9.491, b 14.256, c 9.855, α 90.0, β 100.3, γ 90.0
Ta 2a 0.987 0.000 0.628
Bi 2a 0.518 0.000 0.875
Bi 2a 0.517 0.000 0.374
Bi 4b 0.750 0.713 0.001
Bi 4b 0.747 0.289 0.501
Sb 2a 0.994 0.000 0.124
F 4b 0.871 0.404 0.942
F 4b 0.870 0.595 0.442
F 4b 0.618 0.799 0.571
F 4b 0.117 0.702 0.071
F 4b 0.369 0.806 0.183
F 4b 0.867 0.694 0.683
F 4b 0.629 0.893 0.324
F 4b 0.630 0.106 0.825
F 4b 0.628 0.692 0.821
F 4b 0.883 0.798 0.930
F 4b 0.884 0.901 0.173
F 2a 0.880 0.500 0.199
F 2a 0.616 0.000 0.068
F 2a 0.626 0.500 0.789
F 4b 0.881 0.902 0.678
F 4b 0.628 0.593 0.061
F 4b 0.881 0.797 0.434
F 4b 0.626 0.595 0.561
F 2a 0.898 0.000 0.442
F 2a 0.897 0.000 0.941
F 4b 0.628 0.693 0.319
F 2a 0.881 0.500 0.700
F 2a 0.621 0.500 0.291
F 2a 0.618 0.000 0.567
Ta has 6 F at 1.84–2.07 Å; Bi has 6 F at 1.96–2.21 Å; Sb has 6 F at 1.86–2.01 Å.
By those neighbours, no two Ta share an anion; the Bi polyhedra share corners with one another and form isolated groups; no two Sb share an anion. All the bonds between cations and anions together form isolated groups.

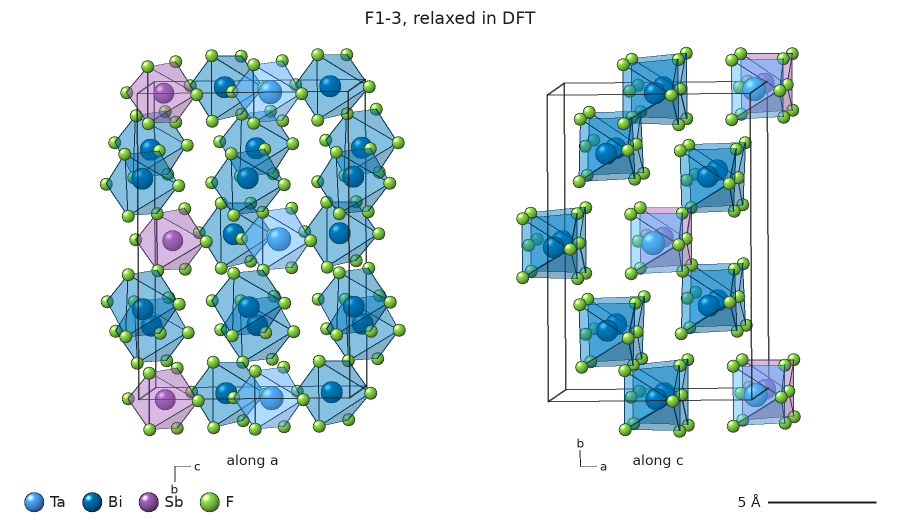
F1-3, relaxed in DFT, seen along a (left) and along c (right), with its conventional cell outlined. Polyhedra are drawn round Ta, Bi and Sb.

Volume 13.66 Å³/atom. Energy +0.2 meV/atom above DFT's lowest, where the learned potential had +0.4 above its own lowest of these.
On the final k-mesh, 3×3×3, the largest force is 0.018 eV/Å.
The gap is 2.61 eV, and the smallest direct one 2.63 eV.
The valence top lies at k = (-0.333, 0.333, 0.333) in the calculated cell's axes, and is 98% F p. Its inverse masses along x, y and z are 0.01, 0.06 and 0.05 per electron mass.
The conduction bottom lies at k = (0.000, 0.000, 0.000) in the calculated cell's axes, and is 55% F p, 34% Bi s and 5% F s. Its inverse masses along x, y and z are 0.99, 0.92 and 0.84 per electron mass.
The relaxation and the bands in r²SCAN+rVV10 took 4986 s on 16 CPU cores (AMD EPYC).
In our DFT code, on that code's own k-mesh, r²SCAN without rVV10 gives a gap of 2.62 eV and the hybrid with 38.6% exact exchange 6.56 eV. That share is 1/ε∞, with ε∞ = 2.59 from r²SCAN's linear response for F1-1, since this one's own ε∞ wasn't calculated. Adding the shift gives 6.55 eV.
The bands nearest the valence top, in eV from it:
Γ: -0.15 -0.12 -0.12 -0.09 -0.06 -0.06 -0.03 -0.02 2.61 3.13 3.65 3.80 4.07 4.21 6.57 6.71
Y: -0.14 -0.13 -0.10 -0.08 -0.08 -0.02 -0.01 -0.01 2.99 3.23 3.40 3.69 3.97 4.17 6.41 6.70
M: -0.15 -0.14 -0.10 -0.09 -0.08 -0.05 -0.03 0.01 3.03 3.21 3.46 3.63 4.00 4.14 6.42 6.70
A: -0.15 -0.12 -0.11 -0.10 -0.09 -0.07 -0.02 0.00 2.80 2.99 3.65 3.79 4.08 4.21 6.56 6.71
L_2: -0.15 -0.13 -0.12 -0.10 -0.09 -0.06 -0.04 -0.02 2.96 3.12 3.54 3.69 4.02 4.17 6.49 6.71
V_2: -0.15 -0.13 -0.12 -0.10 -0.08 -0.07 -0.04 -0.03 2.88 3.18 3.50 3.73 4.01 4.19 6.49 6.71
0.2 of the way from Γ to Y: -0.15 -0.13 -0.11 -0.10 -0.07 -0.06 -0.02 -0.02 2.64 3.14 3.63 3.79 4.07 4.21 6.55 6.71
0.4 of the way from Γ to Y: -0.14 -0.14 -0.12 -0.10 -0.08 -0.05 -0.02 -0.01 2.72 3.16 3.59 3.76 4.04 4.20 6.51 6.71
0.6 of the way from Γ to Y: -0.14 -0.13 -0.12 -0.10 -0.08 -0.04 -0.01 -0.01 2.83 3.19 3.52 3.73 4.01 4.18 6.46 6.70
0.8 of the way from Γ to Y: -0.14 -0.13 -0.11 -0.09 -0.08 -0.03 -0.01 -0.01 2.94 3.22 3.44 3.70 3.99 4.18 6.43 6.70
0.2 of the way from Y to M: -0.13 -0.13 -0.10 -0.08 -0.08 -0.03 -0.01 0.00 2.99 3.23 3.41 3.69 3.98 4.17 6.41 6.70
0.4 of the way from Y to M: -0.13 -0.13 -0.11 -0.08 -0.08 -0.03 -0.01 0.00 3.00 3.23 3.42 3.68 3.98 4.16 6.41 6.70
0.6 of the way from Y to M: -0.14 -0.13 -0.11 -0.08 -0.08 -0.04 -0.02 0.00 3.02 3.22 3.44 3.66 3.99 4.16 6.42 6.70
0.8 of the way from Y to M: -0.15 -0.14 -0.10 -0.09 -0.08 -0.05 -0.02 0.01 3.03 3.21 3.46 3.64 3.99 4.15 6.42 6.70
0.2 of the way from M to A: -0.14 -0.14 -0.10 -0.09 -0.08 -0.05 -0.03 0.00 3.00 3.18 3.49 3.65 4.00 4.15 6.43 6.70
0.4 of the way from M to A: -0.14 -0.13 -0.12 -0.10 -0.07 -0.06 -0.03 0.00 2.94 3.12 3.54 3.69 4.03 4.17 6.46 6.71
0.6 of the way from M to A: -0.15 -0.13 -0.11 -0.09 -0.08 -0.07 -0.03 0.01 2.87 3.06 3.60 3.74 4.05 4.19 6.51 6.71
0.8 of the way from M to A: -0.15 -0.13 -0.10 -0.09 -0.08 -0.07 -0.03 0.00 2.82 3.01 3.64 3.78 4.07 4.20 6.54 6.71
0.2 of the way from A to Γ: -0.15 -0.12 -0.11 -0.10 -0.09 -0.07 -0.02 0.00 2.77 3.01 3.65 3.79 4.08 4.21 6.56 6.71
0.4 of the way from A to Γ: -0.16 -0.11 -0.11 -0.09 -0.09 -0.07 -0.02 -0.01 2.72 3.06 3.65 3.79 4.08 4.21 6.56 6.71
0.6 of the way from A to Γ: -0.16 -0.12 -0.11 -0.09 -0.08 -0.07 -0.02 -0.01 2.66 3.10 3.65 3.79 4.07 4.21 6.56 6.71
0.8 of the way from A to Γ: -0.16 -0.12 -0.12 -0.09 -0.07 -0.06 -0.02 -0.02 2.62 3.13 3.65 3.79 4.07 4.21 6.57 6.71
0.2 of the way from L_2 to Γ: -0.14 -0.13 -0.11 -0.10 -0.08 -0.06 -0.03 -0.02 2.92 3.12 3.56 3.71 4.02 4.18 6.50 6.71
0.4 of the way from L_2 to Γ: -0.14 -0.12 -0.11 -0.10 -0.08 -0.06 -0.03 -0.01 2.83 3.12 3.59 3.74 4.03 4.19 6.51 6.71
0.6 of the way from L_2 to Γ: -0.15 -0.12 -0.11 -0.09 -0.08 -0.06 -0.02 -0.01 2.73 3.12 3.62 3.77 4.05 4.20 6.54 6.71
0.8 of the way from L_2 to Γ: -0.15 -0.13 -0.12 -0.09 -0.07 -0.06 -0.02 -0.02 2.64 3.13 3.64 3.79 4.07 4.21 6.56 6.71
0.2 of the way from Γ to V_2: -0.15 -0.12 -0.11 -0.09 -0.07 -0.06 -0.03 -0.02 2.63 3.14 3.64 3.79 4.07 4.21 6.56 6.71
0.4 of the way from Γ to V_2: -0.16 -0.12 -0.11 -0.10 -0.07 -0.06 -0.03 -0.02 2.69 3.15 3.61 3.77 4.05 4.20 6.54 6.71
0.6 of the way from Γ to V_2: -0.15 -0.13 -0.11 -0.10 -0.08 -0.07 -0.04 -0.02 2.77 3.16 3.57 3.75 4.03 4.19 6.51 6.71
0.8 of the way from Γ to V_2: -0.14 -0.13 -0.12 -0.10 -0.08 -0.07 -0.04 -0.03 2.85 3.18 3.53 3.74 4.01 4.19 6.49 6.71
The density of states per eV and atom, smeared by 0.1 eV, against the energy in eV from the valence top. An orbital's share counts only what lies in the atoms' spheres. Energies with no states are left out. Columns: total, F p, Sb s, Sb p, Ta d, Bi s, Bi p.
-8.0: 0.08 0.03 0.00 0.00 0.00 0.04 0.00
-7.8: 0.29 0.09 0.00 0.00 0.00 0.14 0.00
-7.6: 0.17 0.06 0.01 0.00 0.00 0.07 0.00
-7.4: 0.12 0.04 0.00 0.00 0.00 0.05 0.00
-7.2: 0.15 0.05 0.00 0.00 0.00 0.08 0.00
-7.0: 0.01 0.00 0.00 0.00 0.00 0.01 0.00
-6.8: 0.01 0.00 0.00 0.00 0.00 0.00 0.00
-6.6: 0.13 0.05 0.03 0.00 0.00 0.02 0.00
-6.4: 0.07 0.03 0.01 0.00 0.00 0.01 0.00
-4.6: 0.02 0.01 0.00 0.00 0.00 0.00 0.00
-4.4: 0.32 0.21 0.00 0.01 0.01 0.01 0.02
-4.2: 0.60 0.40 0.00 0.02 0.02 0.01 0.05
-4.0: 0.60 0.40 0.00 0.01 0.00 0.01 0.08
-3.8: 0.15 0.10 0.00 0.00 0.00 0.00 0.02
-3.6: 0.21 0.14 0.00 0.01 0.00 0.00 0.02
-3.4: 0.46 0.31 0.00 0.01 0.01 0.00 0.05
-3.2: 0.62 0.42 0.00 0.00 0.02 0.00 0.06
-3.0: 0.56 0.38 0.00 0.00 0.03 0.00 0.04
-2.8: 0.57 0.38 0.00 0.00 0.03 0.00 0.02
-2.6: 0.49 0.34 0.00 0.00 0.01 0.00 0.03
-2.4: 0.86 0.61 0.00 0.00 0.01 0.00 0.03
-2.2: 0.80 0.58 0.00 0.00 0.01 0.00 0.02
-2.0: 0.87 0.65 0.00 0.00 0.00 0.00 0.02
-1.8: 0.98 0.75 0.00 0.00 0.00 0.00 0.01
-1.6: 1.03 0.80 0.00 0.00 0.00 0.00 0.01
-1.4: 1.39 1.09 0.00 0.00 0.00 0.00 0.01
-1.2: 1.54 1.23 0.00 0.00 0.00 0.00 0.01
-1.0: 1.82 1.47 0.00 0.00 0.00 0.00 0.01
-0.8: 2.01 1.64 0.00 0.00 0.00 0.00 0.01
-0.6: 1.85 1.53 0.00 0.00 0.00 0.00 0.00
-0.4: 2.17 1.82 0.00 0.00 0.00 0.00 0.00
-0.2: 2.49 2.12 0.00 0.00 0.00 0.00 0.00
0.0: 1.09 0.93 0.00 0.00 0.00 0.00 0.00
0.2: 0.04 0.04 0.00 0.00 0.00 0.00 0.00
2.6: 0.02 0.01 0.00 0.00 0.00 0.01 0.00
2.8: 0.10 0.06 0.00 0.00 0.00 0.03 0.00
3.0: 0.15 0.08 0.00 0.00 0.00 0.05 0.00
3.2: 0.14 0.08 0.00 0.00 0.00 0.05 0.00
3.4: 0.08 0.04 0.00 0.00 0.00 0.03 0.00
3.6: 0.21 0.12 0.00 0.00 0.00 0.08 0.00
3.8: 0.15 0.09 0.00 0.00 0.00 0.06 0.00
4.0: 0.20 0.11 0.00 0.00 0.00 0.08 0.00
4.2: 0.20 0.11 0.00 0.00 0.00 0.08 0.00
4.4: 0.02 0.01 0.00 0.00 0.00 0.01 0.00
6.4: 0.11 0.05 0.04 0.00 0.00 0.00 0.00
6.6: 0.18 0.05 0.03 0.00 0.07 0.00 0.00
6.8: 0.11 0.02 0.00 0.00 0.08 0.00 0.00
7.0: 0.19 0.03 0.00 0.00 0.13 0.00 0.00
7.2: 0.22 0.04 0.00 0.00 0.15 0.00 0.00
7.4: 0.01 0.00 0.00 0.00 0.00 0.00 0.00
9.4: 0.04 0.01 0.00 0.00 0.00 0.00 0.02
9.6: 0.25 0.04 0.00 0.00 0.01 0.00 0.10
9.8: 0.36 0.06 0.00 0.00 0.02 0.00 0.14
10.0: 0.27 0.05 0.00 0.00 0.01 0.00 0.10
10.2: 0.31 0.06 0.00 0.01 0.01 0.00 0.10
10.4: 0.31 0.06 0.00 0.01 0.01 0.00 0.11
10.6: 0.16 0.03 0.00 0.00 0.00 0.00 0.05
10.8: 0.25 0.05 0.00 0.00 0.00 0.00 0.08
11.0: 0.36 0.07 0.00 0.00 0.01 0.00 0.12
11.2: 0.42 0.08 0.00 0.00 0.01 0.00 0.15
11.4: 0.50 0.10 0.00 0.00 0.02 0.00 0.18
11.6: 0.42 0.09 0.00 0.01 0.02 0.00 0.15
11.8: 0.33 0.07 0.00 0.01 0.05 0.00 0.09
12.0: 0.22 0.05 0.00 0.02 0.04 0.00 0.04
12.2: 0.30 0.06 0.00 0.06 0.02 0.00 0.03
12.4: 0.21 0.04 0.00 0.05 0.01 0.00 0.02
12.6: 0.10 0.02 0.00 0.02 0.00 0.00 0.01
12.8: 0.07 0.01 0.00 0.01 0.00 0.00 0.01
13.0: 0.08 0.01 0.00 0.01 0.00 0.00 0.01
13.2: 0.02 0.00 0.00 0.00 0.00 0.00 0.00
13.4: 0.02 0.00 0.00 0.00 0.00 0.00 0.00
13.6: 0.07 0.01 0.00 0.00 0.00 0.00 0.00
13.8: 0.09 0.01 0.00 0.00 0.00 0.00 0.01
14.0: 0.10 0.01 0.00 0.00 0.00 0.00 0.01

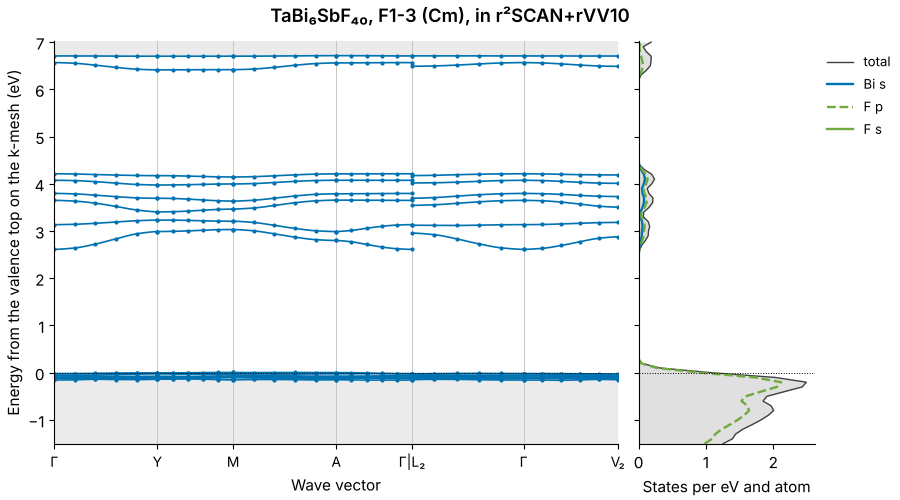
Bands and density of states of F1-3, in its cell of 48 atoms. The gap is 2.61 eV and indirect. The valence top lies at k = (-0.33, 0.33, 0.33) in the calculated cell's axes with most weight on F p, and the conduction bottom at Γ with most on F p. Dots are calculated levels and lines join them in order of energy; only 16 bands round the valence top were kept, and any others lie in the grey areas.

F1-6, an ordering of polymorph F1, has 48 atoms in the cell that was calculated.
Its relaxation, from the learned potential's structure, with the volume in Å³/atom, the pressure in GPa, the largest force in eV/Å and the energy in meV/atom above the last step's:
14.091 +3.57 0.786 +8.53
13.811 +4.12 0.810 +8.25
13.719 +0.47 0.141 +0.47
13.719 -0.24 0.177 +1.11
13.724 -0.15 0.046 +0.13
13.691 -0.23 0.059 +0.20
13.667 -0.03 0.020 0.00
Relaxed:
P1; a 8.562, b 8.563, c 9.849, α 95.7, β 95.7, γ 112.6
Ta 0.539 0.456 0.000
Bi 0.482 0.984 0.126
Bi 0.961 0.034 0.999
Bi 0.012 0.513 0.873
Bi 0.015 0.515 0.374
Bi 0.961 0.035 0.499
Bi 0.535 0.461 0.500
Sb 0.491 0.990 0.621
F 0.724 0.031 0.057
F 0.532 0.218 0.561
F 0.583 0.677 0.427
F 0.181 0.085 0.929
F 0.822 0.930 0.818
F 0.433 0.319 0.320
F 0.480 0.781 0.669
F 0.263 0.978 0.176
F 0.450 0.323 0.827
F 0.673 0.544 0.173
F 0.334 0.418 0.062
F 0.577 0.662 0.939
F 0.228 0.517 0.820
F 0.619 0.113 0.790
F 0.383 0.880 0.934
F 0.880 0.375 0.200
F 0.234 0.520 0.325
F 0.530 0.225 0.056
F 0.283 0.979 0.672
F 0.771 0.467 0.942
F 0.318 0.411 0.572
F 0.911 0.816 0.070
F 0.964 0.272 0.940
F 0.772 0.462 0.442
F 0.112 0.613 0.567
F 0.116 0.612 0.066
F 0.064 0.174 0.180
F 0.672 0.561 0.682
F 0.820 0.936 0.319
F 0.059 0.171 0.682
F 0.912 0.816 0.569
F 0.179 0.081 0.429
F 0.622 0.126 0.298
F 0.021 0.733 0.323
F 0.873 0.376 0.699
F 0.393 0.894 0.439
F 0.717 0.031 0.558
F 0.017 0.733 0.824
F 0.965 0.272 0.443
F 0.479 0.768 0.180
Ta has 6 F at 1.84–2.09 Å; Bi has 6 F at 1.96–2.21 Å; Sb has 6 F at 1.86–2.01 Å.
By those neighbours, no two Ta share an anion; the Bi polyhedra share corners with one another and form isolated groups; no two Sb share an anion. All the bonds between cations and anions together form isolated groups.

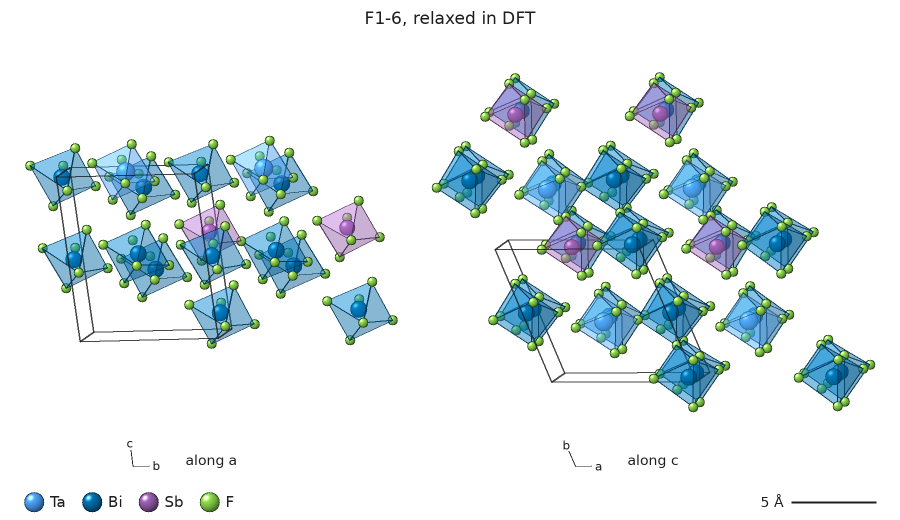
F1-6, relaxed in DFT, seen along a (left) and along c (right), with its conventional cell outlined. Polyhedra are drawn round Ta, Bi and Sb.

Volume 13.67 Å³/atom. Energy +0.4 meV/atom above DFT's lowest, where the learned potential had +0.6 above its own lowest of these.
On the final k-mesh, 3×3×3, the largest force is 0.023 eV/Å.
The gap is 2.62 eV, and the smallest direct one 2.63 eV.
The valence top lies at k = (0.333, 0.333, 0.000) in the calculated cell's axes, and is 99% F p. Its inverse masses along x, y and z are 0.09, 0.06 and 0.03 per electron mass.
The conduction bottom lies at k = (0.000, 0.000, 0.000) in the calculated cell's axes, and is 55% F p, 34% Bi s and 5% F s. Its inverse masses along x, y and z are 1.00, 0.99 and 0.84 per electron mass.
The relaxation and the bands in r²SCAN+rVV10 took 7126 s on 16 CPU cores (Intel(R) Xeon(R) Processor).
In our DFT code, on that code's own k-mesh, r²SCAN without rVV10 gives a gap of 2.64 eV and the hybrid with 38.6% exact exchange 6.59 eV. That share is 1/ε∞, with ε∞ = 2.59 from r²SCAN's linear response for F1-1, since this one's own ε∞ wasn't calculated. Adding the shift gives 6.57 eV.
The density of states per eV and atom, smeared by 0.1 eV, against the energy in eV from the valence top. An orbital's share counts only what lies in the atoms' spheres. Energies with no states are left out. Columns: total, F p, Sb s, Sb p, Ta d, Bi s, Bi p.
-8.0: 0.08 0.02 0.00 0.00 0.00 0.04 0.00
-7.8: 0.32 0.10 0.00 0.00 0.00 0.15 0.00
-7.6: 0.14 0.05 0.01 0.00 0.00 0.06 0.00
-7.4: 0.13 0.04 0.01 0.00 0.00 0.06 0.00
-7.2: 0.16 0.05 0.00 0.00 0.00 0.08 0.00
-7.0: 0.01 0.00 0.00 0.00 0.00 0.01 0.00
-6.8: 0.01 0.00 0.00 0.00 0.00 0.00 0.00
-6.6: 0.12 0.05 0.03 0.00 0.00 0.02 0.00
-6.4: 0.08 0.03 0.02 0.00 0.00 0.01 0.00
-4.6: 0.01 0.01 0.00 0.00 0.00 0.00 0.00
-4.4: 0.29 0.19 0.00 0.01 0.01 0.00 0.02
-4.2: 0.61 0.40 0.00 0.02 0.02 0.01 0.05
-4.0: 0.60 0.40 0.00 0.01 0.00 0.01 0.08
-3.8: 0.17 0.11 0.00 0.00 0.00 0.00 0.02
-3.6: 0.19 0.13 0.00 0.01 0.00 0.00 0.02
-3.4: 0.44 0.29 0.00 0.01 0.01 0.00 0.04
-3.2: 0.66 0.45 0.00 0.01 0.02 0.00 0.07
-3.0: 0.57 0.39 0.00 0.00 0.03 0.00 0.04
-2.8: 0.60 0.40 0.00 0.00 0.04 0.00 0.03
-2.6: 0.49 0.34 0.00 0.00 0.01 0.00 0.03
-2.4: 0.80 0.57 0.00 0.00 0.01 0.00 0.03
-2.2: 0.82 0.60 0.00 0.00 0.01 0.00 0.02
-2.0: 0.89 0.66 0.00 0.00 0.01 0.00 0.02
-1.8: 0.90 0.69 0.00 0.00 0.00 0.00 0.01
-1.6: 1.05 0.81 0.00 0.00 0.00 0.00 0.01
-1.4: 1.42 1.12 0.00 0.00 0.00 0.00 0.01
-1.2: 1.49 1.19 0.00 0.00 0.00 0.00 0.01
-1.0: 1.80 1.46 0.00 0.00 0.00 0.00 0.01
-0.8: 1.90 1.55 0.00 0.00 0.00 0.00 0.01
-0.6: 1.92 1.59 0.00 0.00 0.00 0.00 0.00
-0.4: 2.25 1.89 0.00 0.00 0.00 0.00 0.00
-0.2: 2.53 2.15 0.00 0.00 0.00 0.00 0.00
0.0: 1.08 0.93 0.00 0.00 0.00 0.00 0.00
0.2: 0.05 0.04 0.00 0.00 0.00 0.00 0.00
2.6: 0.01 0.01 0.00 0.00 0.00 0.00 0.00
2.8: 0.09 0.05 0.00 0.00 0.00 0.03 0.00
3.0: 0.14 0.08 0.00 0.00 0.00 0.05 0.00
3.2: 0.16 0.09 0.00 0.00 0.00 0.06 0.00
3.4: 0.06 0.03 0.00 0.00 0.00 0.02 0.00
3.6: 0.24 0.13 0.00 0.00 0.00 0.09 0.00
3.8: 0.14 0.08 0.00 0.00 0.00 0.05 0.00
4.0: 0.20 0.11 0.00 0.00 0.00 0.08 0.00
4.2: 0.19 0.11 0.00 0.00 0.00 0.08 0.00
4.4: 0.02 0.01 0.00 0.00 0.00 0.01 0.00
6.4: 0.10 0.04 0.03 0.00 0.00 0.00 0.00
6.6: 0.20 0.06 0.03 0.00 0.07 0.00 0.00
6.8: 0.10 0.02 0.00 0.00 0.07 0.00 0.00
7.0: 0.11 0.02 0.00 0.00 0.08 0.00 0.00
7.2: 0.26 0.05 0.00 0.00 0.17 0.00 0.00
7.4: 0.04 0.01 0.00 0.00 0.03 0.00 0.00
9.4: 0.05 0.01 0.00 0.00 0.00 0.00 0.02
9.6: 0.27 0.04 0.00 0.00 0.01 0.00 0.11
9.8: 0.37 0.06 0.00 0.00 0.02 0.00 0.14
10.0: 0.21 0.04 0.00 0.00 0.01 0.00 0.08
10.2: 0.32 0.06 0.00 0.01 0.01 0.00 0.11
10.4: 0.29 0.05 0.00 0.01 0.01 0.00 0.10
10.6: 0.19 0.04 0.00 0.00 0.01 0.00 0.07
10.8: 0.27 0.05 0.00 0.00 0.01 0.00 0.08
11.0: 0.37 0.07 0.00 0.00 0.01 0.00 0.12
11.2: 0.41 0.08 0.00 0.00 0.01 0.00 0.14
11.4: 0.47 0.10 0.00 0.00 0.02 0.00 0.17
11.6: 0.45 0.10 0.00 0.00 0.03 0.00 0.16
11.8: 0.32 0.07 0.00 0.01 0.04 0.00 0.10
12.0: 0.21 0.04 0.00 0.01 0.05 0.00 0.04
12.2: 0.26 0.06 0.00 0.06 0.01 0.00 0.03
12.4: 0.21 0.05 0.00 0.05 0.00 0.00 0.02
12.6: 0.13 0.03 0.00 0.03 0.00 0.00 0.02
12.8: 0.10 0.02 0.00 0.01 0.00 0.00 0.01
13.0: 0.07 0.01 0.00 0.00 0.00 0.00 0.01
13.2: 0.02 0.00 0.00 0.00 0.00 0.00 0.00
13.4: 0.02 0.00 0.00 0.00 0.00 0.00 0.00
13.6: 0.09 0.01 0.00 0.00 0.00 0.00 0.01
13.8: 0.09 0.01 0.00 0.00 0.00 0.00 0.01
14.0: 0.07 0.01 0.00 0.00 0.00 0.00 0.01

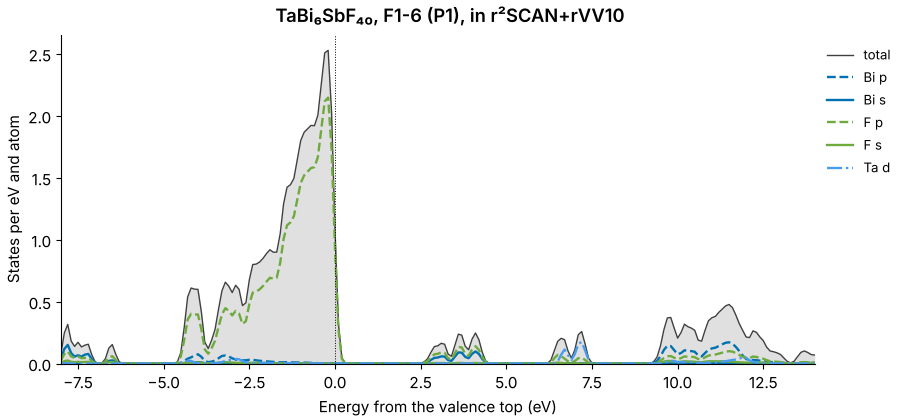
Density of states of F1-6, smeared by 0.1 eV. The gap on the k-mesh is 2.62 eV. The valence top has most weight on F p, and the conduction bottom on F p. No bands along a path were calculated for this cell of 48 atoms.

F1-9, an ordering of polymorph F1, has 48 atoms in the cell that was calculated.
Its relaxation, from the learned potential's structure, with the volume in Å³/atom, the pressure in GPa, the largest force in eV/Å and the energy in meV/atom above the last step's:
14.109 +3.61 0.854 +8.61
13.829 +4.14 0.879 +8.30
13.730 +0.43 0.147 +0.44
13.701 -0.29 0.138 +1.42
13.710 -0.11 0.040 +0.13
13.691 -0.27 0.067 +0.23
13.693 -0.04 0.014 0.00
Relaxed:
C2; a 9.507, b 14.274, c 9.838, α 90.0, β 100.1, γ 90.0
Ta 2a 0.500 0.960 0.000
Bi 4c 0.264 0.253 0.873
Bi 4c 0.265 0.253 0.372
Bi 2a 0.500 0.538 0.000
Bi 2b 0.500 0.966 0.500
Sb 2b 0.500 0.547 0.500
F 4c 0.619 0.656 0.940
F 4c 0.620 0.848 0.440
F 4c 0.369 0.050 0.574
F 4c 0.866 0.954 0.071
F 4c 0.124 0.056 0.179
F 4c 0.623 0.947 0.680
F 4c 0.375 0.144 0.325
F 4c 0.378 0.358 0.824
F 4c 0.610 0.937 0.173
F 4c 0.622 0.044 0.939
F 4c 0.626 0.146 0.180
F 4c 0.625 0.747 0.200
F 4c 0.364 0.250 0.066
F 4c 0.621 0.850 0.943
F 4c 0.378 0.356 0.317
F 4c 0.636 0.253 0.435
F 4c 0.110 0.062 0.675
F 4c 0.124 0.962 0.440
F 4c 0.626 0.755 0.699
F 4c 0.618 0.654 0.445
Ta has 6 F at 1.83–2.09 Å; Bi has 6 F at 1.96–2.19 Å; Sb has 6 F at 1.86–2.02 Å.
By those neighbours, no two Ta share an anion; the Bi polyhedra share corners with one another and form isolated groups; no two Sb share an anion. All the bonds between cations and anions together form isolated groups.

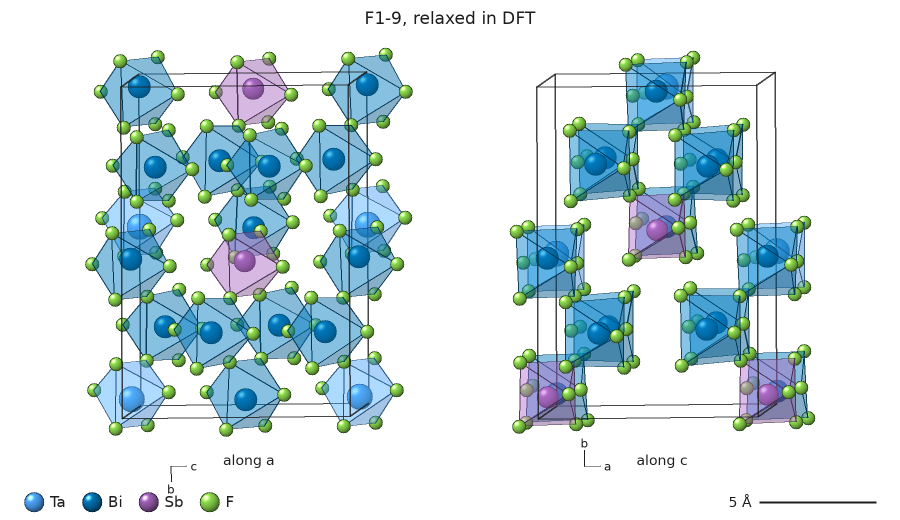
F1-9, relaxed in DFT, seen along a (left) and along c (right), with its conventional cell outlined. Polyhedra are drawn round Ta, Bi and Sb.

Volume 13.69 Å³/atom. Energy +0.9 meV/atom above DFT's lowest, where the learned potential had +1.0 above its own lowest of these.
On the final k-mesh, 3×3×3, the largest force is 0.015 eV/Å.
The gap is 2.58 eV, and the smallest direct one 2.60 eV.
The valence top lies at k = (-0.333, -0.333, 0.333) in the calculated cell's axes, and is 98% F p. Its inverse masses along x, y and z are 0.01, 0.04 and 0.07 per electron mass.
The conduction bottom lies at k = (0.000, 0.000, 0.000) in the calculated cell's axes, and is 54% F p, 34% Bi s and 5% F s. Its inverse masses along x, y and z are 1.07, 0.94 and 0.88 per electron mass.
The relaxation and the bands in r²SCAN+rVV10 took 6013 s on 16 CPU cores (Intel(R) Xeon(R) Processor).
In our DFT code, on that code's own k-mesh, r²SCAN without rVV10 gives a gap of 2.61 eV and the hybrid with 38.6% exact exchange 6.59 eV. That share is 1/ε∞, with ε∞ = 2.59 from r²SCAN's linear response for F1-1, since this one's own ε∞ wasn't calculated. Adding the shift gives 6.57 eV.
The density of states per eV and atom, smeared by 0.1 eV, against the energy in eV from the valence top. An orbital's share counts only what lies in the atoms' spheres. Energies with no states are left out. Columns: total, F p, Sb s, Sb p, Ta d, Bi s, Bi p.
-8.0: 0.17 0.05 0.00 0.00 0.00 0.08 0.00
-7.8: 0.23 0.07 0.00 0.00 0.00 0.11 0.00
-7.6: 0.12 0.04 0.01 0.00 0.00 0.05 0.00
-7.4: 0.16 0.05 0.01 0.00 0.00 0.07 0.00
-7.2: 0.13 0.04 0.00 0.00 0.00 0.06 0.00
-7.0: 0.01 0.00 0.00 0.00 0.00 0.00 0.00
-6.6: 0.13 0.05 0.03 0.00 0.00 0.02 0.00
-6.4: 0.07 0.03 0.02 0.00 0.00 0.01 0.00
-4.6: 0.03 0.02 0.00 0.00 0.00 0.00 0.00
-4.4: 0.45 0.30 0.00 0.01 0.02 0.01 0.03
-4.2: 0.52 0.34 0.00 0.02 0.01 0.01 0.05
-4.0: 0.57 0.38 0.00 0.00 0.00 0.01 0.07
-3.8: 0.13 0.09 0.00 0.00 0.00 0.00 0.02
-3.6: 0.22 0.14 0.00 0.01 0.00 0.00 0.02
-3.4: 0.53 0.36 0.00 0.01 0.01 0.00 0.05
-3.2: 0.65 0.44 0.00 0.01 0.03 0.00 0.06
-3.0: 0.62 0.42 0.00 0.00 0.03 0.00 0.04
-2.8: 0.49 0.34 0.00 0.00 0.03 0.00 0.03
-2.6: 0.56 0.40 0.00 0.00 0.01 0.00 0.03
-2.4: 0.81 0.58 0.00 0.00 0.01 0.00 0.03
-2.2: 0.80 0.59 0.00 0.00 0.01 0.00 0.02
-2.0: 0.94 0.70 0.00 0.00 0.00 0.00 0.02
-1.8: 0.90 0.69 0.00 0.00 0.00 0.00 0.01
-1.6: 1.09 0.85 0.00 0.00 0.00 0.00 0.01
-1.4: 1.39 1.10 0.00 0.00 0.00 0.00 0.01
-1.2: 1.59 1.27 0.00 0.00 0.00 0.00 0.01
-1.0: 1.83 1.49 0.00 0.00 0.00 0.00 0.01
-0.8: 1.92 1.57 0.00 0.00 0.00 0.00 0.01
-0.6: 1.94 1.61 0.00 0.00 0.00 0.00 0.00
-0.4: 2.35 1.98 0.00 0.00 0.00 0.00 0.00
-0.2: 2.38 2.02 0.00 0.00 0.00 0.00 0.00
0.0: 0.78 0.67 0.00 0.00 0.00 0.00 0.00
0.2: 0.03 0.03 0.00 0.00 0.00 0.00 0.00
2.6: 0.02 0.01 0.00 0.00 0.00 0.01 0.00
2.8: 0.11 0.06 0.00 0.00 0.00 0.04 0.00
3.0: 0.16 0.09 0.00 0.00 0.00 0.06 0.00
3.2: 0.12 0.07 0.00 0.00 0.00 0.04 0.00
3.4: 0.08 0.05 0.00 0.00 0.00 0.03 0.00
3.6: 0.25 0.14 0.00 0.00 0.00 0.10 0.00
3.8: 0.11 0.06 0.00 0.00 0.00 0.04 0.00
4.0: 0.22 0.13 0.00 0.00 0.00 0.09 0.00
4.2: 0.16 0.09 0.00 0.00 0.00 0.07 0.00
4.4: 0.01 0.01 0.00 0.00 0.00 0.00 0.00
6.4: 0.13 0.05 0.04 0.00 0.01 0.00 0.00
6.6: 0.24 0.06 0.03 0.00 0.11 0.00 0.00
6.8: 0.05 0.01 0.00 0.00 0.04 0.00 0.00
7.0: 0.20 0.04 0.00 0.00 0.13 0.00 0.00
7.2: 0.20 0.04 0.00 0.00 0.13 0.00 0.00
7.4: 0.01 0.00 0.00 0.00 0.01 0.00 0.00
9.2: 0.01 0.00 0.00 0.00 0.00 0.00 0.00
9.4: 0.08 0.01 0.00 0.00 0.00 0.00 0.03
9.6: 0.29 0.05 0.00 0.00 0.01 0.00 0.11
9.8: 0.27 0.04 0.00 0.00 0.02 0.00 0.10
10.0: 0.33 0.06 0.00 0.01 0.02 0.00 0.12
10.2: 0.27 0.05 0.00 0.01 0.01 0.00 0.09
10.4: 0.31 0.06 0.00 0.01 0.01 0.00 0.11
10.6: 0.23 0.04 0.00 0.00 0.01 0.00 0.08
10.8: 0.28 0.05 0.00 0.00 0.01 0.00 0.09
11.0: 0.34 0.06 0.00 0.00 0.01 0.00 0.11
11.2: 0.41 0.08 0.00 0.00 0.01 0.00 0.15
11.4: 0.50 0.10 0.00 0.00 0.03 0.00 0.18
11.6: 0.45 0.10 0.00 0.00 0.03 0.00 0.16
11.8: 0.28 0.06 0.00 0.01 0.04 0.00 0.08
12.0: 0.22 0.05 0.00 0.03 0.04 0.00 0.03
12.2: 0.20 0.04 0.00 0.05 0.01 0.00 0.02
12.4: 0.24 0.05 0.00 0.06 0.00 0.00 0.03
12.6: 0.15 0.03 0.00 0.03 0.00 0.00 0.02
12.8: 0.09 0.02 0.00 0.01 0.00 0.00 0.01
13.0: 0.05 0.01 0.00 0.00 0.00 0.00 0.01
13.4: 0.04 0.00 0.00 0.00 0.00 0.00 0.00
13.6: 0.10 0.01 0.00 0.00 0.00 0.00 0.01
13.8: 0.08 0.01 0.00 0.00 0.00 0.00 0.01
14.0: 0.08 0.01 0.00 0.00 0.00 0.00 0.01

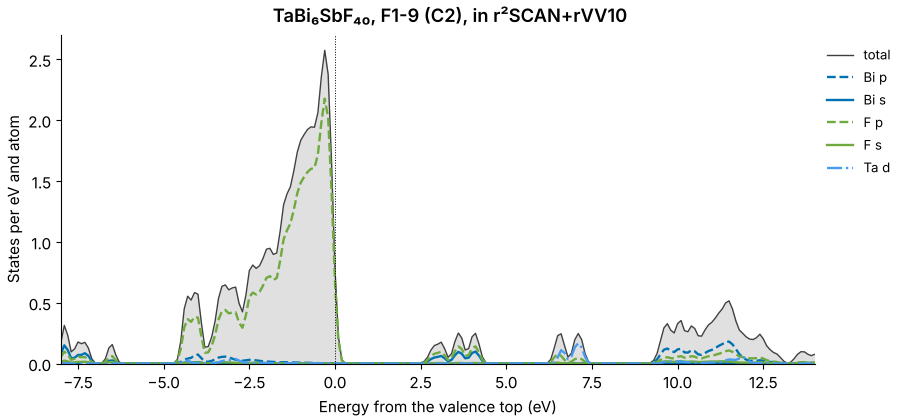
Density of states of F1-9, smeared by 0.1 eV. The gap on the k-mesh is 2.58 eV. The valence top has most weight on F p, and the conduction bottom on F p. No bands along a path were calculated for this cell of 48 atoms.

F1-SQS, a special quasirandom structure of polymorph F1, has 48 atoms in the cell that was calculated.
Its relaxation, from the learned potential's structure, with the volume in Å³/atom, the pressure in GPa, the largest force in eV/Å and the energy in meV/atom above the last step's:
14.088 +3.59 0.843 +8.58
13.808 +4.13 0.868 +8.30
13.685 +0.51 0.145 +0.38
13.681 -0.29 0.119 +1.28
13.684 -0.11 0.039 0.00
Relaxed:
Cm; a 9.488, b 14.272, c 9.858, α 90.0, β 100.2, γ 90.0
Ta 2a 0.515 0.000 0.376
Bi 2a 0.518 0.000 0.873
Bi 4b 0.251 0.212 0.001
Bi 2a 0.984 0.000 0.128
Bi 4b 0.254 0.790 0.501
Sb 2a 0.993 0.000 0.623
F 4b 0.373 0.904 0.943
F 4b 0.375 0.095 0.441
F 4b 0.622 0.798 0.568
F 4b 0.617 0.202 0.070
F 4b 0.370 0.807 0.183
F 4b 0.371 0.192 0.683
F 4b 0.622 0.903 0.327
F 4b 0.629 0.107 0.822
F 4b 0.632 0.693 0.819
F 4b 0.383 0.300 0.933
F 4b 0.872 0.894 0.181
F 2a 0.380 0.000 0.214
F 2a 0.617 0.000 0.066
F 2a 0.119 0.000 0.791
F 4b 0.883 0.901 0.672
F 4b 0.129 0.096 0.059
F 4b 0.385 0.297 0.431
F 4b 0.127 0.092 0.561
F 2a 0.896 0.000 0.441
F 2a 0.884 0.000 0.935
F 4b 0.632 0.692 0.320
F 2a 0.376 0.000 0.702
F 2a 0.124 0.000 0.300
F 2a 0.600 0.000 0.562
Ta has 6 F at 1.83–2.08 Å; Bi has 6 F at 1.96–2.21 Å; Sb has 6 F at 1.86–2.01 Å.
By those neighbours, no two Ta share an anion; the Bi polyhedra share corners with one another and form isolated groups; no two Sb share an anion. All the bonds between cations and anions together form isolated groups.

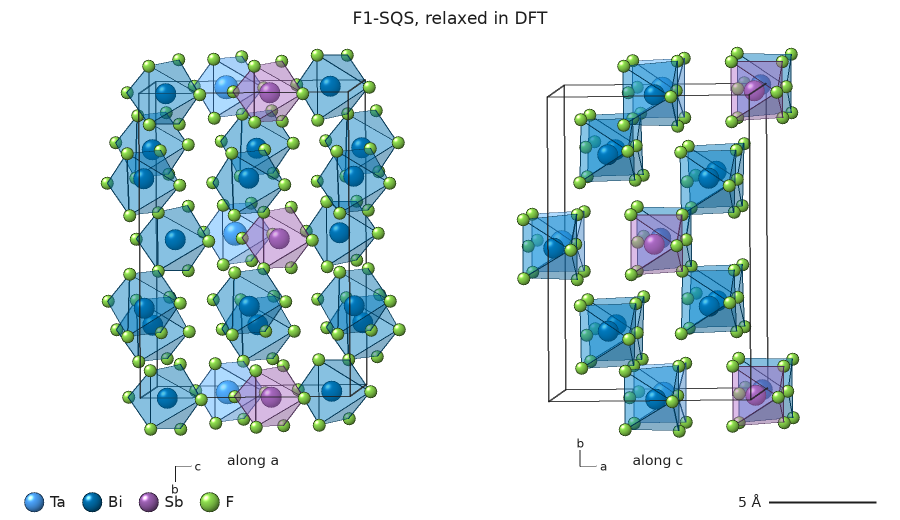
F1-SQS, relaxed in DFT, seen along a (left) and along c (right), with its conventional cell outlined. Polyhedra are drawn round Ta, Bi and Sb.

Volume 13.68 Å³/atom. Energy +0.2 meV/atom above DFT's lowest, where the learned potential had +0.5 above its own lowest of these.
On the final k-mesh, 3×3×3, the largest force is 0.038 eV/Å.
The gap is 2.61 eV, and direct to within 0.005 eV.
The valence top lies at k = (-0.333, 0.333, 0.000) in the calculated cell's axes, and is 98% F p. Its inverse masses along x, y and z are 0.14, 0.06 and 0.12 per electron mass.
The conduction bottom lies at k = (0.000, 0.000, 0.000) in the calculated cell's axes, and is 55% F p, 34% Bi s and 5% F s. Its inverse masses along x, y and z are 0.92, 1.00 and 0.70 per electron mass.
The relaxation and the bands in r²SCAN+rVV10 took 4675 s on 16 CPU cores (Intel(R) Xeon(R) Processor).
In our DFT code, on that code's own k-mesh, r²SCAN without rVV10 gives a gap of 2.63 eV and the hybrid with 38.6% exact exchange 6.57 eV. That share is 1/ε∞, with ε∞ = 2.59 from r²SCAN's linear response for F1-1. Adding the shift gives 6.54 eV.
The density of states per eV and atom, smeared by 0.1 eV, against the energy in eV from the valence top. An orbital's share counts only what lies in the atoms' spheres. Energies with no states are left out. Columns: total, F p, Sb p, Ta d, Bi s, Bi p.
-8.0: 0.14 0.05 0.00 0.00 0.07 0.00
-7.8: 0.40 0.13 0.00 0.00 0.19 0.00
-7.6: 0.10 0.03 0.00 0.00 0.05 0.00
-7.2: 0.01 0.00 0.00 0.00 0.01 0.00
-7.0: 0.15 0.04 0.00 0.00 0.08 0.00
-6.8: 0.09 0.03 0.00 0.00 0.03 0.00
-6.6: 0.16 0.06 0.00 0.00 0.02 0.00
-6.4: 0.01 0.00 0.00 0.00 0.00 0.00
-4.6: 0.05 0.03 0.00 0.00 0.00 0.00
-4.4: 0.46 0.30 0.02 0.02 0.01 0.03
-4.2: 0.38 0.25 0.01 0.01 0.01 0.03
-4.0: 0.53 0.35 0.01 0.00 0.01 0.07
-3.8: 0.27 0.18 0.00 0.00 0.01 0.04
-3.6: 0.21 0.14 0.01 0.00 0.00 0.02
-3.4: 0.50 0.34 0.01 0.01 0.00 0.05
-3.2: 0.65 0.44 0.01 0.03 0.00 0.06
-3.0: 0.61 0.41 0.00 0.03 0.00 0.04
-2.8: 0.49 0.33 0.00 0.03 0.00 0.03
-2.6: 0.48 0.33 0.00 0.01 0.00 0.03
-2.4: 0.85 0.61 0.00 0.01 0.00 0.03
-2.2: 0.80 0.59 0.00 0.01 0.00 0.02
-2.0: 0.86 0.64 0.00 0.00 0.00 0.02
-1.8: 0.97 0.74 0.00 0.00 0.00 0.01
-1.6: 1.07 0.83 0.00 0.00 0.00 0.01
-1.4: 1.37 1.07 0.00 0.00 0.00 0.01
-1.2: 1.58 1.26 0.00 0.00 0.00 0.01
-1.0: 1.82 1.47 0.00 0.00 0.00 0.01
-0.8: 2.00 1.64 0.00 0.00 0.00 0.01
-0.6: 1.79 1.48 0.00 0.00 0.00 0.00
-0.4: 2.18 1.83 0.00 0.00 0.00 0.00
-0.2: 2.45 2.08 0.00 0.00 0.00 0.00
0.0: 1.13 0.96 0.00 0.00 0.00 0.00
0.2: 0.05 0.04 0.00 0.00 0.00 0.00
2.6: 0.02 0.01 0.00 0.00 0.01 0.00
2.8: 0.11 0.06 0.00 0.00 0.04 0.00
3.0: 0.07 0.04 0.00 0.00 0.03 0.00
3.2: 0.07 0.04 0.00 0.00 0.03 0.00
3.4: 0.21 0.12 0.00 0.00 0.08 0.00
3.6: 0.28 0.16 0.00 0.00 0.11 0.00
3.8: 0.25 0.14 0.00 0.00 0.10 0.00
4.0: 0.02 0.01 0.00 0.00 0.01 0.00
4.2: 0.04 0.02 0.00 0.00 0.02 0.00
4.4: 0.15 0.09 0.00 0.00 0.06 0.00
4.6: 0.02 0.01 0.00 0.00 0.01 0.00
6.2: 0.01 0.01 0.00 0.00 0.00 0.00
6.4: 0.16 0.06 0.00 0.02 0.00 0.00
6.6: 0.18 0.05 0.00 0.09 0.00 0.00
6.8: 0.09 0.02 0.00 0.05 0.00 0.00
7.0: 0.29 0.05 0.00 0.20 0.00 0.00
7.2: 0.09 0.02 0.00 0.06 0.00 0.00
9.4: 0.03 0.00 0.00 0.00 0.00 0.01
9.6: 0.26 0.04 0.00 0.02 0.00 0.09
9.8: 0.33 0.05 0.00 0.01 0.00 0.12
10.0: 0.38 0.07 0.00 0.01 0.00 0.15
10.2: 0.24 0.05 0.01 0.01 0.00 0.09
10.4: 0.29 0.05 0.01 0.01 0.00 0.10
10.6: 0.17 0.03 0.00 0.01 0.00 0.06
10.8: 0.30 0.06 0.00 0.01 0.00 0.10
11.0: 0.32 0.06 0.00 0.01 0.00 0.11
11.2: 0.41 0.08 0.00 0.01 0.00 0.14
11.4: 0.45 0.09 0.00 0.02 0.00 0.16
11.6: 0.51 0.11 0.01 0.03 0.00 0.18
11.8: 0.33 0.07 0.01 0.04 0.00 0.10
12.0: 0.30 0.06 0.03 0.04 0.00 0.05
12.2: 0.26 0.06 0.05 0.01 0.00 0.03
12.4: 0.17 0.04 0.04 0.00 0.00 0.02
12.6: 0.09 0.02 0.02 0.00 0.00 0.01
12.8: 0.08 0.01 0.01 0.00 0.00 0.01
13.0: 0.07 0.01 0.01 0.00 0.00 0.01
13.2: 0.01 0.00 0.00 0.00 0.00 0.00
13.4: 0.03 0.00 0.00 0.00 0.00 0.00
13.6: 0.07 0.01 0.00 0.00 0.00 0.00
13.8: 0.10 0.01 0.00 0.00 0.00 0.01
14.0: 0.11 0.01 0.00 0.00 0.00 0.01

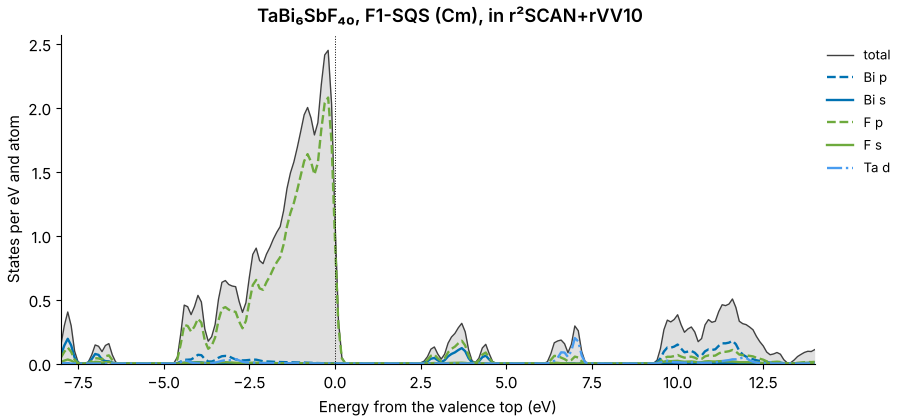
Density of states of F1-SQS, smeared by 0.1 eV. The gap on the k-mesh is 2.61 eV. The valence top has most weight on F p, and the conduction bottom on F p. No bands along a path were calculated for this cell of 48 atoms.
